# The search for the structures of Be3V3Cu2IO12

The nominal charges in Be3V3Cu2IO12 are Be +2, V +5, Cu +2, I -1 and O -2. A search relaxed 31016 starts, in cells of up to 63 atoms, and found 3911 distinct states, numbered from the lowest. These energies come from a learned interatomic potential, not from DFT, and are for static structures at zero pressure. They are in meV per atom above the lowest state. A structure is given by its space group, its conventional cell in Å and degrees, and one atom of each site, with its Wyckoff position and fractional coordinates. Wave vectors and meshes refer to the primitive cell that was calculated, which isn't always the one printed. An atom's neighbours are those within 1.2 times the distance of its nearest, with each distance scaled by the two atoms' covalent radii, and any within the sum of those radii.

## The course of the search

Of the states, 2 lie within 5 meV/atom of the lowest, 16 within 10, 158 within 25, 1267 within 50 and 2356 within 100. After the first search, 3 more lineages each began from starts of their own, and then all were merged. Before the merger the first search ended at +18.7 meV/atom, and the others at +7.5, +14.2 and +13.4. No start reached the lowest state directly: it came from changing or reordering another, so a lower state may well exist. Within 50 meV/atom of it, starts reached 1267 states, 816 of them only once and 114 twice. By the Chao1 estimate about 2891 more in that range were missed.

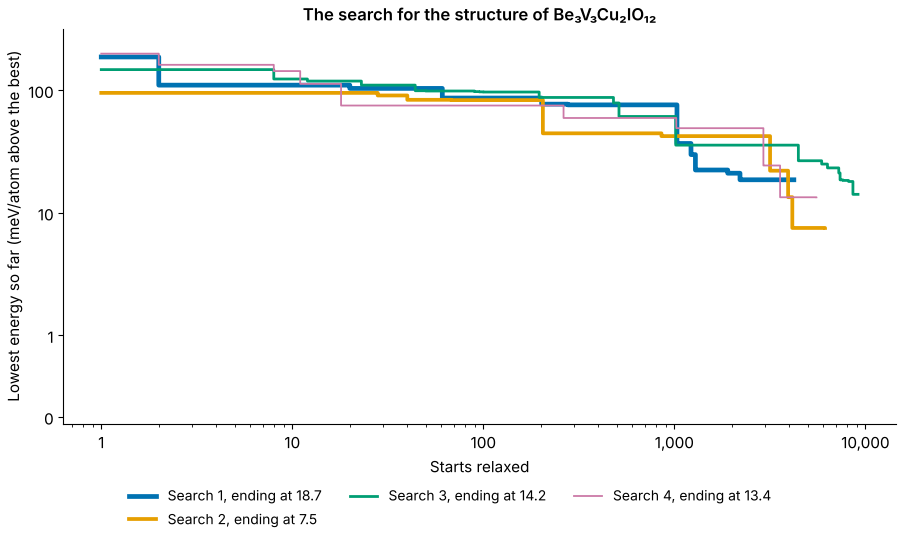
The lowest energy against the number of starts in 4 independent searches, which ended at 18.7, 7.5, 14.2 and 13.4 meV/atom above the lowest state. They were then merged, and 5,940 more starts, not shown, lowered it by 7.5 meV/atom. The energy axis is linear up to 1 meV/atom and logarithmic above.

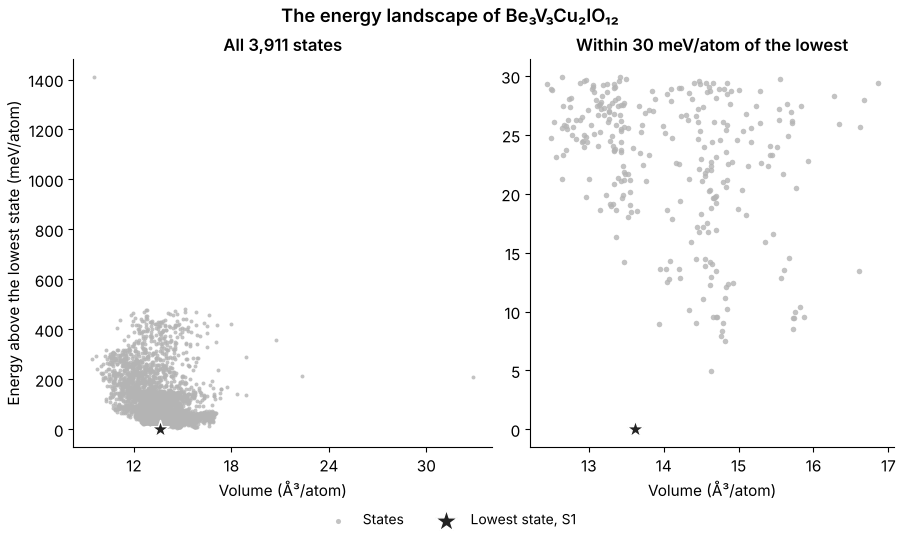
The energy and volume of the 3,911 states that the search relaxed fully, of which 290 lie within 30 meV/atom of the lowest. The lowest, S1, has space group P42 and 13.62 Å³/atom. Only the lower starts were followed to the end, so high states are under-counted.

## The low-lying structures

S1, with 42 atoms in the cell that was calculated:
P42; a 7.860, b 7.860, c 9.261, α 90.0, β 90.0, γ 90.0
Be 4d 0.772 0.094 0.490
Be 2b 0.500 0.500 0.748
V 4d 0.275 0.599 0.997
V 2a 0.000 0.000 0.242
Cu 4d 0.379 0.213 0.836
I 2c 0.500 0.000 0.017
O 4d 0.356 0.415 0.354
O 4d 0.124 0.119 0.137
O 4d 0.283 0.102 0.488
O 4d 0.609 0.224 0.487
O 4d 0.146 0.124 0.845
O 4d 0.370 0.373 0.665
Be has 4 O at 1.60–1.64 Å; V has 4 O at 1.66–1.78 Å; Cu has 4 I/O at 1.96–2.55 Å (uncounted ones from 2.33).
Volume 13.62 Å³/atom. Energy 0.0 meV/atom.
By those neighbours, no two Be share an anion; no two V share an anion; the Cu polyhedra share corners with one another and form isolated groups. All the bonds between cations and anions together form a three-dimensional network.

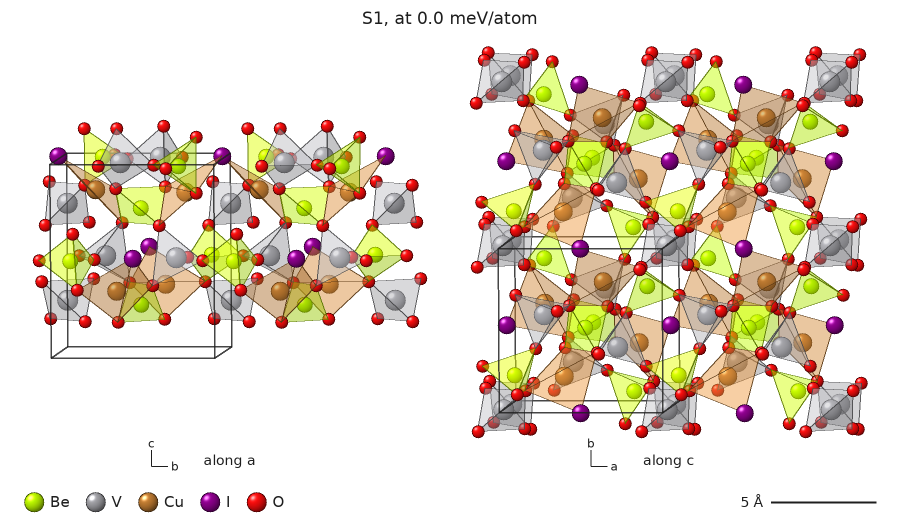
S1, at 0.0 meV/atom, seen along a (left) and along c (right), with its conventional cell outlined. Polyhedra are drawn round Be, V and Cu.

S2, with 42 atoms in the cell that was calculated:
P1; a 8.120, b 8.245, c 9.182, α 88.3, β 89.4, γ 88.5
Be 0.902 0.738 0.511
Be 0.050 0.268 0.501
Be 0.515 0.994 0.247
Be 0.755 0.437 0.974
Be 0.217 0.589 0.001
Be 0.457 0.018 0.745
V 0.417 0.249 0.983
V 0.560 0.777 0.996
V 0.017 0.492 0.751
V 0.249 0.920 0.499
V 0.714 0.082 0.517
V 0.949 0.520 0.248
Cu 0.236 0.245 0.249
Cu 0.214 0.797 0.215
Cu 0.728 0.760 0.748
Cu 0.355 0.285 0.629
I 0.024 0.039 0.138
I 0.440 0.448 0.393
O 0.549 0.143 0.628
O 0.359 0.889 0.651
O 0.907 0.383 0.870
O 0.140 0.611 0.843
O 0.133 0.372 0.631
O 0.089 0.796 0.494
O 0.775 0.882 0.570
O 0.869 0.210 0.533
O 0.811 0.441 0.140
O 0.093 0.628 0.139
O 0.647 0.076 0.348
O 0.369 0.894 0.334
O 0.618 0.864 0.146
O 0.414 0.130 0.147
O 0.060 0.363 0.343
O 0.857 0.645 0.365
O 0.693 0.625 0.928
O 0.287 0.405 0.018
O 0.605 0.316 0.953
O 0.364 0.718 0.025
O 0.875 0.614 0.652
O 0.186 0.118 0.491
O 0.347 0.156 0.827
O 0.582 0.914 0.846
Be has 4 O at 1.58–1.66 Å; V has 4 O at 1.65–1.81 Å; Cu has 4 I/O at 1.88–2.76 Å (uncounted ones from 2.37); V–Cu contacts of 2.65 Å.
Volume 14.62 Å³/atom. Energy +4.9 meV/atom.
By those neighbours, no two Be share an anion; no two V share an anion; the Cu polyhedra share corners with one another and form isolated groups. All the bonds between cations and anions together form a three-dimensional network.

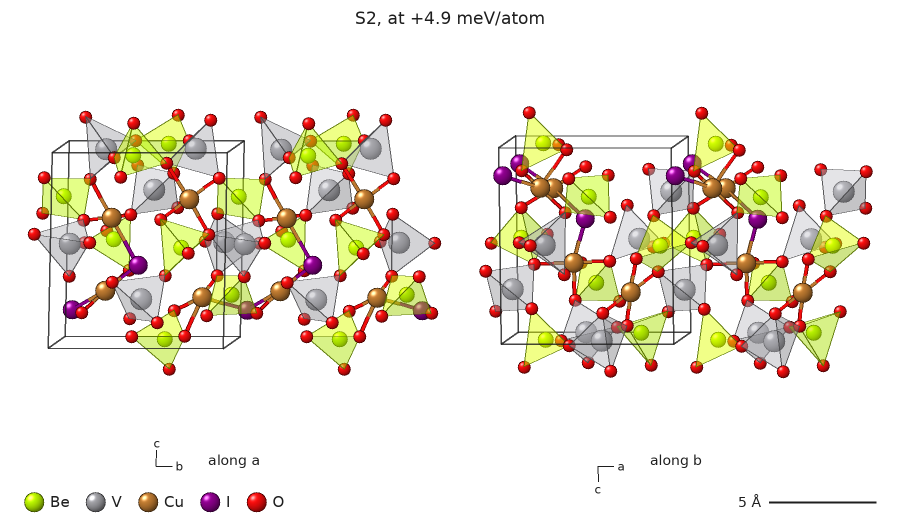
S2, at +4.9 meV/atom, seen along a (left) and along b (right), with its conventional cell outlined. Polyhedra are drawn round Be and V.

S3, with 42 atoms in the cell that was calculated:
P1; a 8.150, b 8.405, c 9.103, α 88.4, β 87.9, γ 87.2
Be 0.258 0.934 0.478
Be 0.722 0.065 0.524
Be 0.947 0.508 0.253
Be 0.562 0.759 0.994
Be 0.426 0.236 0.013
Be 0.026 0.466 0.757
V 0.753 0.425 0.988
V 0.226 0.567 0.024
V 0.450 0.030 0.751
V 0.055 0.255 0.497
V 0.921 0.737 0.506
V 0.533 0.973 0.255
Cu 0.870 0.775 0.134
Cu 0.239 0.247 0.251
Cu 0.248 0.739 0.736
Cu 0.727 0.736 0.747
I 0.988 0.947 0.923
I 0.473 0.558 0.607
O 0.920 0.603 0.657
O 0.116 0.345 0.644
O 0.560 0.877 0.845
O 0.358 0.151 0.873
O 0.778 0.878 0.572
O 0.202 0.114 0.427
O 0.102 0.815 0.478
O 0.875 0.178 0.530
O 0.642 0.843 0.130
O 0.413 0.120 0.160
O 0.861 0.660 0.343
O 0.064 0.386 0.340
O 0.060 0.624 0.136
O 0.811 0.431 0.164
O 0.669 0.057 0.356
O 0.403 0.876 0.364
O 0.379 0.692 0.028
O 0.599 0.302 0.976
O 0.695 0.626 0.935
O 0.287 0.376 0.076
O 0.304 0.933 0.649
O 0.574 0.125 0.633
O 0.913 0.377 0.873
O 0.163 0.566 0.843
Be has 4 O at 1.56–1.70 Å; V has 4 O at 1.65–1.79 Å; Cu has 3 to 5 I/O at 1.86–2.97 Å (uncounted ones from 2.71); V–Cu contacts of 2.65–2.66 Å.
Volume 14.81 Å³/atom. Energy +7.5 meV/atom.
By those neighbours, no two Be share an anion; no two V share an anion; the Cu polyhedra share corners with one another and form isolated groups. All the bonds between cations and anions together form a three-dimensional network.

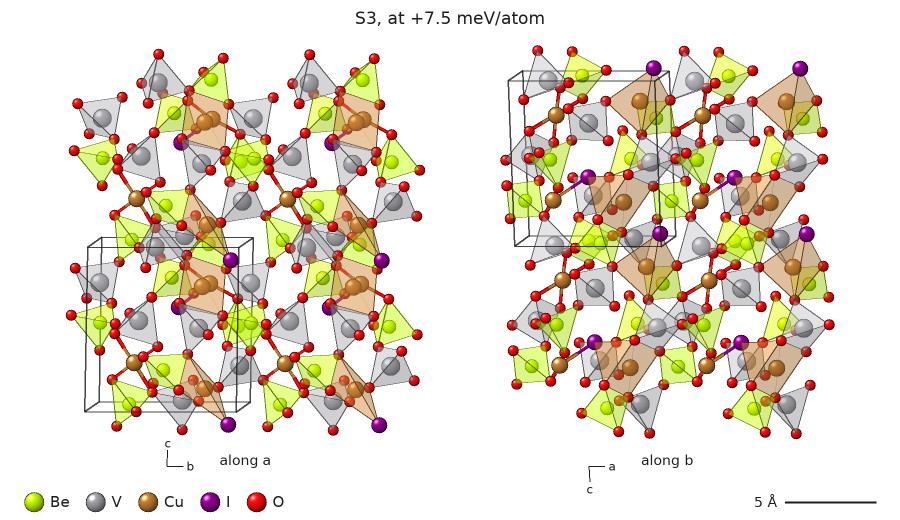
S3, at +7.5 meV/atom, seen along a (left) and along b (right), with its conventional cell outlined. Polyhedra are drawn round Be, V and Cu where four to nine neighbours enclose it.

S4, with 42 atoms in the cell that was calculated:
P1; a 8.104, b 8.407, c 9.110, α 87.8, β 89.6, γ 88.9
Be 0.902 0.753 0.514
Be 0.047 0.279 0.503
Be 0.534 0.985 0.244
Be 0.749 0.448 0.979
Be 0.221 0.562 0.030
Be 0.450 0.025 0.748
V 0.417 0.249 0.991
V 0.560 0.770 0.001
V 0.026 0.490 0.760
V 0.244 0.949 0.478
V 0.714 0.082 0.524
V 0.931 0.541 0.256
Cu 0.228 0.268 0.260
Cu 0.213 0.807 0.200
Cu 0.733 0.764 0.753
Cu 0.361 0.293 0.638
I 0.032 0.051 0.126
I 0.443 0.460 0.407
O 0.554 0.148 0.637
O 0.337 0.925 0.639
O 0.898 0.391 0.872
O 0.169 0.574 0.861
O 0.877 0.197 0.541
O 0.078 0.835 0.477
O 0.768 0.885 0.577
O 0.193 0.152 0.449
O 0.794 0.456 0.148
O 0.086 0.635 0.143
O 0.649 0.076 0.351
O 0.370 0.902 0.323
O 0.632 0.851 0.149
O 0.458 0.107 0.119
O 0.030 0.398 0.361
O 0.842 0.671 0.369
O 0.701 0.634 0.929
O 0.272 0.379 0.076
O 0.584 0.350 0.949
O 0.375 0.690 0.048
O 0.905 0.637 0.663
O 0.131 0.364 0.640
O 0.345 0.165 0.830
O 0.560 0.903 0.846
Be has 4 O at 1.58–1.68 Å; V has 4 O at 1.65–1.80 Å; Cu has 4 or 5 I/O at 1.89–2.78 Å (uncounted ones from 2.54); V–Cu contacts of 2.65 Å.
Volume 14.76 Å³/atom. Energy +7.9 meV/atom.
By those neighbours, no two Be share an anion; no two V share an anion; the Cu polyhedra share corners with one another and form isolated groups. All the bonds between cations and anions together form a three-dimensional network.

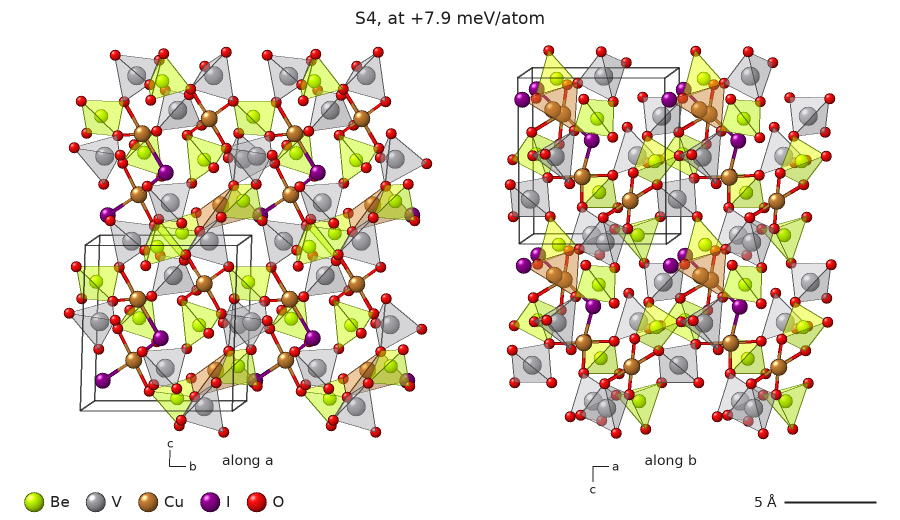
S4, at +7.9 meV/atom, seen along a (left) and along b (right), with its conventional cell outlined. Polyhedra are drawn round Be, V and Cu where four to nine neighbours enclose it.

S5, with 42 atoms in the cell that was calculated:
P1; a 8.078, b 8.416, c 9.141, α 88.6, β 89.0, γ 88.3
Be 0.902 0.754 0.515
Be 0.055 0.276 0.492
Be 0.516 0.991 0.249
Be 0.750 0.448 0.979
Be 0.216 0.572 0.018
Be 0.452 0.029 0.748
V 0.411 0.253 0.999
V 0.554 0.773 0.998
V 0.022 0.489 0.754
V 0.244 0.947 0.480
V 0.714 0.084 0.524
V 0.940 0.536 0.251
Cu 0.223 0.254 0.245
Cu 0.202 0.811 0.198
Cu 0.723 0.758 0.748
Cu 0.364 0.301 0.646
I 0.006 0.034 0.112
I 0.473 0.516 0.482
O 0.560 0.153 0.645
O 0.338 0.933 0.640
O 0.897 0.392 0.869
O 0.164 0.578 0.851
O 0.130 0.360 0.635
O 0.074 0.840 0.483
O 0.765 0.885 0.576
O 0.880 0.198 0.524
O 0.800 0.454 0.147
O 0.079 0.640 0.134
O 0.634 0.075 0.358
O 0.364 0.892 0.324
O 0.616 0.869 0.142
O 0.417 0.128 0.152
O 0.059 0.388 0.343
O 0.854 0.660 0.371
O 0.696 0.632 0.930
O 0.265 0.391 0.066
O 0.589 0.338 0.964
O 0.368 0.696 0.040
O 0.900 0.633 0.659
O 0.204 0.150 0.442
O 0.347 0.164 0.841
O 0.557 0.901 0.843
Be has 4 O at 1.58–1.65 Å; V has 4 O at 1.65–1.77 Å; Cu has 4 or 5 I/O at 1.88–2.89 Å (uncounted ones from 2.66); V–Cu contacts of 2.64–2.69 Å.
Volume 14.78 Å³/atom. Energy +8.3 meV/atom.
By those neighbours, no two Be share an anion; no two V share an anion; the Cu polyhedra share corners with one another and form isolated groups. All the bonds between cations and anions together form a three-dimensional network.

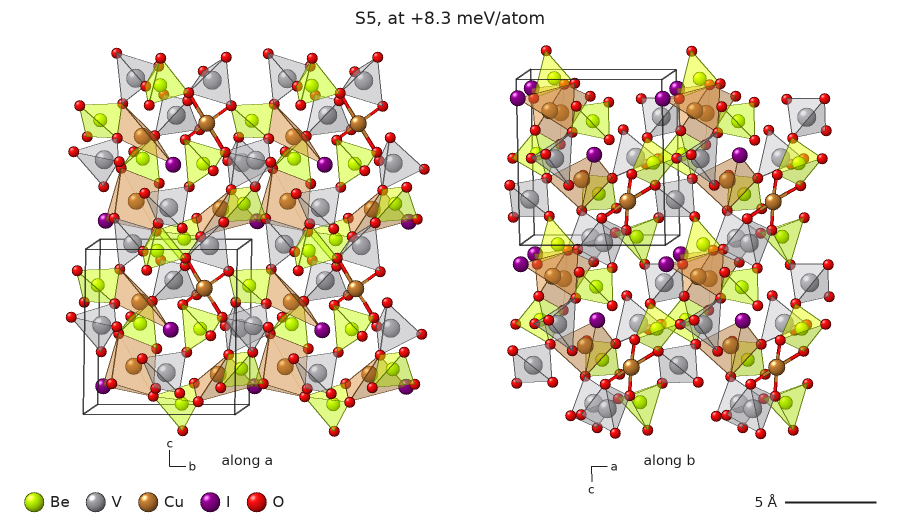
S5, at +8.3 meV/atom, seen along a (left) and along b (right), with its conventional cell outlined. Polyhedra are drawn round Be, V and Cu where four to nine neighbours enclose it.

S6, with 42 atoms in the cell that was calculated:
P1; a 8.413, b 8.556, c 9.195, α 92.5, β 92.1, γ 91.2
Be 0.961 0.245 0.505
Be 0.057 0.715 0.499
Be 0.527 0.975 0.758
Be 0.764 0.558 0.025
Be 0.249 0.423 0.982
Be 0.481 0.989 0.249
V 0.455 0.748 0.015
V 0.556 0.226 0.994
V 0.032 0.460 0.257
V 0.264 0.043 0.514
V 0.748 0.915 0.495
V 0.979 0.502 0.751
Cu 0.750 0.244 0.729
Cu 0.256 0.235 0.749
Cu 0.762 0.205 0.248
Cu 0.755 0.728 0.260
I 0.459 0.527 0.656
I 0.524 0.461 0.377
O 0.631 0.905 0.333
O 0.374 0.071 0.370
O 0.879 0.564 0.173
O 0.160 0.406 0.131
O 0.874 0.759 0.449
O 0.140 0.202 0.557
O 0.846 0.087 0.513
O 0.166 0.873 0.498
O 0.856 0.567 0.878
O 0.131 0.395 0.836
O 0.639 0.892 0.640
O 0.382 0.062 0.676
O 0.631 0.120 0.847
O 0.465 0.855 0.867
O 0.054 0.650 0.661
O 0.885 0.369 0.624
O 0.656 0.395 0.021
O 0.352 0.578 0.972
O 0.654 0.702 0.071
O 0.360 0.264 0.946
O 0.947 0.295 0.339
O 0.117 0.578 0.387
O 0.385 0.856 0.154
O 0.572 0.123 0.154
Be has 4 O at 1.56–1.70 Å; V has 4 O at 1.66–1.78 Å; Cu has 2 or 4 O at 1.85–1.99 Å; V–Cu contacts of 2.63–2.67 Å; I–I contacts of 2.68 Å.
Volume 15.73 Å³/atom. Energy +8.5 meV/atom.
By those neighbours, no two Be share an anion; no two V share an anion; no two Cu share an anion. All the bonds between cations and anions together form isolated groups and a three-dimensional network.

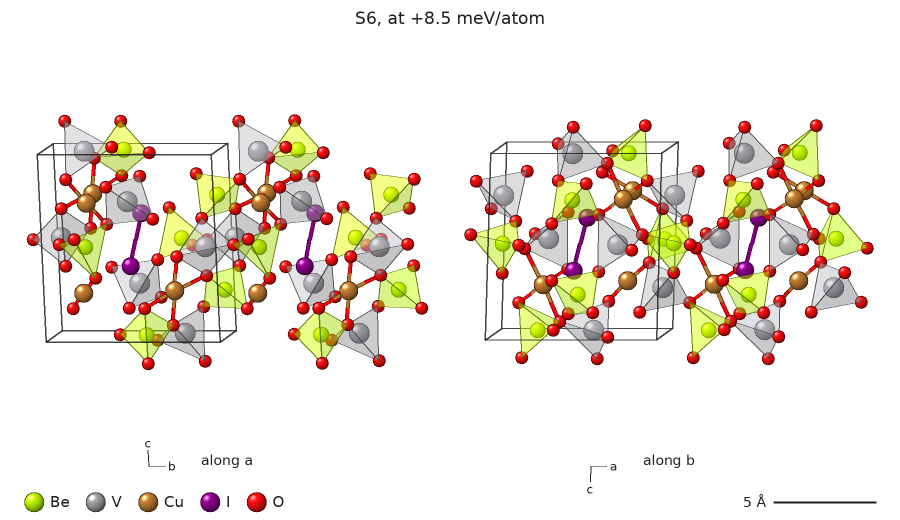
S6, at +8.5 meV/atom, seen along a (left) and along b (right), with its conventional cell outlined. Polyhedra are drawn round Be and V.

S7, with 42 atoms in the cell that was calculated:
P1; a 7.910, b 8.022, c 9.228, α 91.2, β 90.4, γ 91.9
Be 0.253 0.115 0.512
Be 0.718 0.927 0.486
Be 0.992 0.509 0.747
Be 0.582 0.246 0.998
Be 0.408 0.785 0.978
Be 0.004 0.543 0.254
V 0.768 0.613 0.996
V 0.220 0.423 0.994
V 0.495 0.000 0.242
V 0.066 0.757 0.511
V 0.901 0.295 0.490
V 0.483 0.029 0.743
Cu 0.868 0.227 0.839
Cu 0.113 0.799 0.832
Cu 0.283 0.315 0.294
Cu 0.712 0.636 0.333
I 0.994 0.017 0.013
I 0.466 0.506 0.466
O 0.863 0.445 0.358
O 0.118 0.668 0.352
O 0.604 0.141 0.145
O 0.374 0.885 0.129
O 0.787 0.118 0.469
O 0.165 0.940 0.540
O 0.109 0.253 0.479
O 0.853 0.785 0.508
O 0.635 0.140 0.854
O 0.347 0.892 0.841
O 0.862 0.377 0.664
O 0.117 0.634 0.663
O 0.073 0.371 0.857
O 0.912 0.650 0.856
O 0.588 0.921 0.620
O 0.363 0.163 0.656
O 0.386 0.300 0.995
O 0.601 0.732 0.980
O 0.711 0.408 0.990
O 0.280 0.621 0.969
O 0.366 0.117 0.363
O 0.626 0.863 0.333
O 0.867 0.650 0.163
O 0.130 0.419 0.171
Be has 4 O at 1.57–1.67 Å; V has 4 O at 1.66–1.79 Å; Cu has 3 or 4 I/O at 1.86–2.59 Å (uncounted ones from 2.26).
Volume 13.93 Å³/atom. Energy +8.9 meV/atom.
By those neighbours, no two Be share an anion; no two V share an anion; the Cu polyhedra share corners with one another and form isolated groups. All the bonds between cations and anions together form a three-dimensional network.

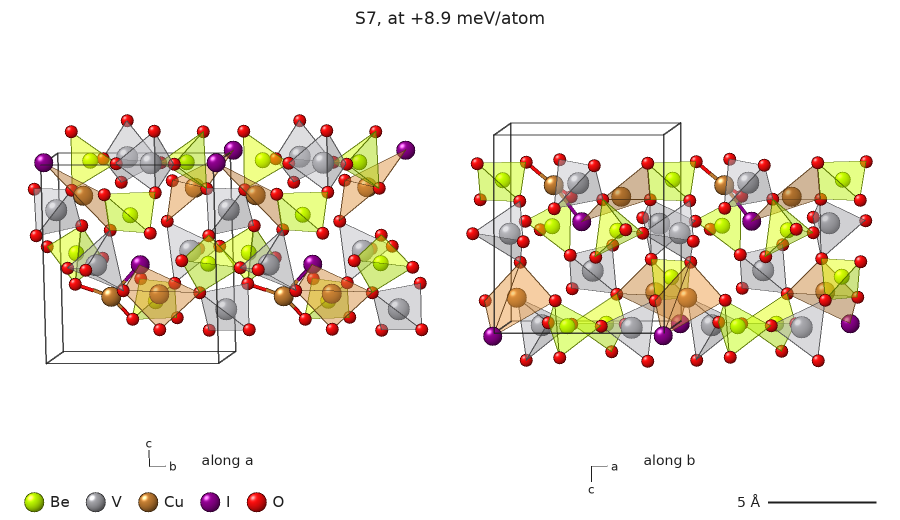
S7, at +8.9 meV/atom, seen along a (left) and along b (right), with its conventional cell outlined. Polyhedra are drawn round Be, V and Cu where four to nine neighbours enclose it.

S8, with 42 atoms in the cell that was calculated:
P1; a 8.050, b 8.472, c 9.114, α 88.1, β 89.5, γ 88.7
Be 0.903 0.755 0.513
Be 0.052 0.281 0.499
Be 0.531 0.986 0.244
Be 0.748 0.449 0.978
Be 0.217 0.559 0.026
Be 0.447 0.026 0.748
V 0.412 0.251 0.996
V 0.557 0.767 0.998
V 0.024 0.488 0.756
V 0.241 0.951 0.471
V 0.716 0.083 0.525
V 0.933 0.542 0.254
Cu 0.180 0.250 0.239
Cu 0.214 0.802 0.197
Cu 0.723 0.754 0.745
Cu 0.369 0.304 0.654
I 0.022 0.031 0.102
I 0.478 0.527 0.499
O 0.559 0.148 0.643
O 0.329 0.939 0.635
O 0.894 0.392 0.868
O 0.167 0.572 0.857
O 0.133 0.358 0.640
O 0.076 0.837 0.470
O 0.770 0.886 0.578
O 0.879 0.201 0.532
O 0.798 0.454 0.147
O 0.081 0.638 0.137
O 0.643 0.074 0.355
O 0.368 0.900 0.319
O 0.627 0.857 0.142
O 0.451 0.114 0.127
O 0.047 0.403 0.357
O 0.843 0.670 0.366
O 0.702 0.633 0.928
O 0.256 0.376 0.075
O 0.579 0.354 0.955
O 0.374 0.682 0.050
O 0.906 0.635 0.658
O 0.188 0.152 0.433
O 0.346 0.162 0.837
O 0.550 0.894 0.841
Be has 4 O at 1.58–1.67 Å; V has 4 O at 1.65–1.79 Å; Cu has 4 I/O at 1.88–2.63 Å (uncounted ones from 2.65); V–Cu contacts of 2.66 Å.
Volume 14.79 Å³/atom. Energy +9.0 meV/atom.
By those neighbours, no two Be share an anion; no two V share an anion; the Cu polyhedra share corners with one another and form isolated groups. All the bonds between cations and anions together form a three-dimensional network.

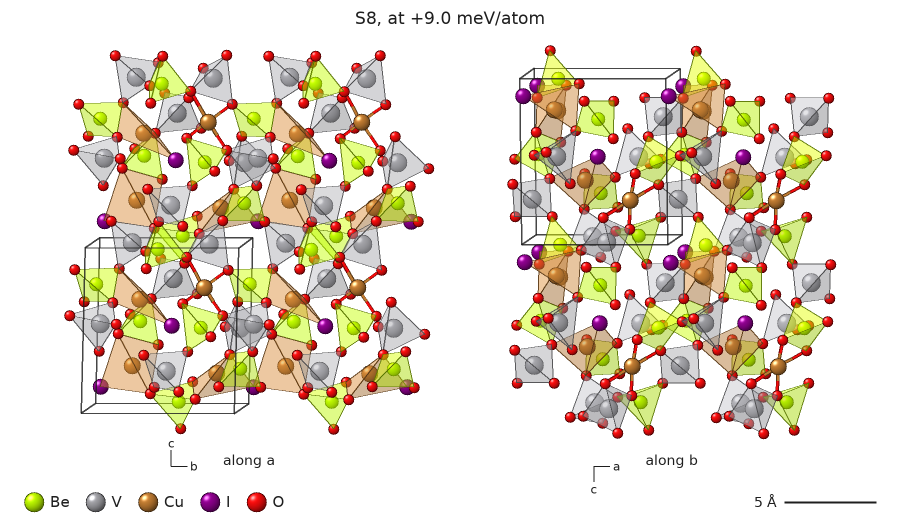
S8, at +9.0 meV/atom, seen along a (left) and along b (right), with its conventional cell outlined. Polyhedra are drawn round Be, V and Cu where four to nine neighbours enclose it.

S9, with 42 atoms in the cell that was calculated:
P1; a 7.900, b 8.559, c 8.963, α 89.0, β 89.6, γ 89.9
Be 0.254 0.061 0.533
Be 0.736 0.948 0.457
Be 0.938 0.502 0.756
Be 0.556 0.237 0.989
Be 0.412 0.759 0.994
Be 0.063 0.510 0.259
V 0.747 0.557 0.043
V 0.231 0.435 0.967
V 0.427 0.989 0.246
V 0.075 0.740 0.496
V 0.929 0.260 0.515
V 0.548 0.009 0.743
Cu 0.877 0.226 0.859
Cu 0.246 0.749 0.749
Cu 0.401 0.650 0.256
Cu 0.737 0.239 0.240
I 0.964 0.060 0.086
I 0.532 0.438 0.414
O 0.991 0.388 0.384
O 0.171 0.642 0.351
O 0.580 0.905 0.352
O 0.515 0.125 0.130
O 0.787 0.132 0.424
O 0.220 0.871 0.569
O 0.086 0.151 0.583
O 0.902 0.828 0.439
O 0.653 0.139 0.859
O 0.431 0.863 0.844
O 0.845 0.358 0.670
O 0.054 0.622 0.659
O 0.052 0.385 0.868
O 0.807 0.591 0.866
O 0.693 0.928 0.633
O 0.411 0.106 0.636
O 0.395 0.323 0.922
O 0.561 0.661 0.081
O 0.698 0.356 0.058
O 0.274 0.633 0.926
O 0.284 0.073 0.358
O 0.332 0.839 0.142
O 0.905 0.582 0.164
O 0.200 0.428 0.152
Be has 4 O at 1.58–1.67 Å; V has 4 O at 1.64–1.79 Å; Cu has 4 or 5 I/O at 1.87–2.83 Å (uncounted ones from 2.54); V–Cu contacts of 2.65 Å.
Volume 14.43 Å³/atom. Energy +9.1 meV/atom.
By those neighbours, no two Be share an anion; no two V share an anion; the Cu polyhedra share corners with one another and form isolated groups. All the bonds between cations and anions together form a three-dimensional network.

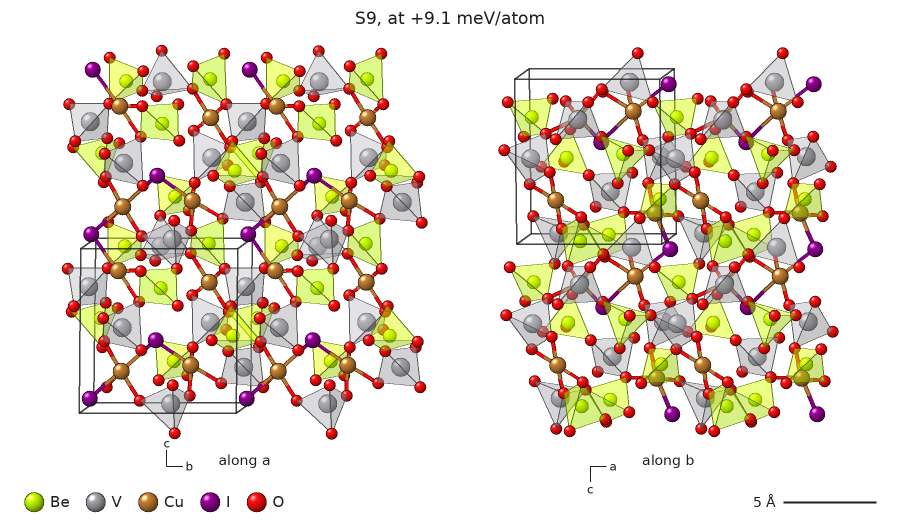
S9, at +9.1 meV/atom, seen along a (left) and along b (right), with its conventional cell outlined. Polyhedra are drawn round Be and V.

S10, with 42 atoms in the cell that was calculated:
P1; a 8.424, b 8.665, c 9.082, α 91.9, β 93.7, γ 90.4
Be 0.752 0.041 0.485
Be 0.274 0.950 0.514
Be 0.043 0.500 0.242
Be 0.444 0.243 0.991
Be 0.571 0.757 0.007
Be 0.978 0.512 0.750
V 0.251 0.550 0.983
V 0.767 0.453 0.012
V 0.549 0.991 0.750
V 0.955 0.743 0.489
V 0.074 0.255 0.504
V 0.472 0.008 0.253
Cu 0.267 0.274 0.246
Cu 0.759 0.752 0.246
Cu 0.770 0.248 0.744
Cu 0.266 0.252 0.747
I 0.564 0.463 0.373
I 0.469 0.540 0.641
O 0.070 0.361 0.670
O 0.914 0.620 0.619
O 0.445 0.142 0.835
O 0.614 0.869 0.878
O 0.230 0.132 0.558
O 0.794 0.864 0.439
O 0.907 0.157 0.466
O 0.120 0.842 0.534
O 0.395 0.147 0.131
O 0.574 0.857 0.165
O 0.116 0.373 0.361
O 0.955 0.644 0.317
O 0.912 0.405 0.134
O 0.195 0.551 0.158
O 0.323 0.939 0.347
O 0.605 0.091 0.373
O 0.607 0.340 0.029
O 0.414 0.661 0.962
O 0.296 0.354 0.937
O 0.724 0.646 0.056
O 0.711 0.061 0.654
O 0.421 0.905 0.627
O 0.102 0.598 0.863
O 0.832 0.436 0.831
Be has 4 O at 1.58–1.69 Å; V has 4 O at 1.65–1.78 Å; Cu has 2 or 4 O at 1.84–2.01 Å; V–Cu contacts of 2.66–2.67 Å; I–I contacts of 2.68 Å.
Volume 15.74 Å³/atom. Energy +9.5 meV/atom.
By those neighbours, no two Be share an anion; no two V share an anion; no two Cu share an anion. All the bonds between cations and anions together form isolated groups and a three-dimensional network.

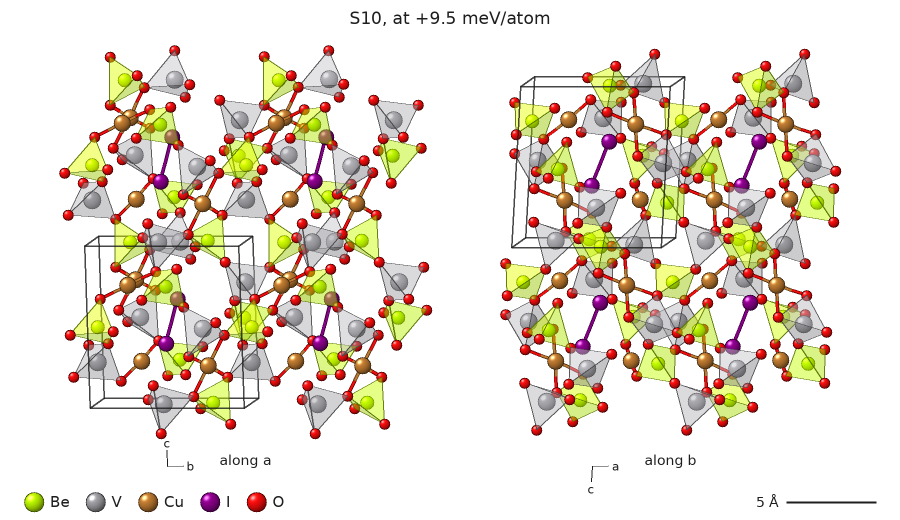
S10, at +9.5 meV/atom, seen along a (left) and along b (right), with its conventional cell outlined. Polyhedra are drawn round Be and V.

S11, with 42 atoms in the cell that was calculated:
P1; a 8.410, b 8.574, c 9.177, α 92.7, β 92.5, γ 90.3
Be 0.959 0.249 0.511
Be 0.068 0.715 0.503
Be 0.532 0.982 0.766
Be 0.765 0.554 0.027
Be 0.250 0.424 0.986
Be 0.483 0.997 0.252
V 0.453 0.749 0.020
V 0.562 0.227 0.998
V 0.037 0.460 0.261
V 0.267 0.043 0.520
V 0.754 0.920 0.498
V 0.978 0.505 0.750
Cu 0.728 0.728 0.766
Cu 0.253 0.234 0.757
Cu 0.765 0.211 0.252
Cu 0.758 0.728 0.265
I 0.447 0.528 0.650
I 0.534 0.459 0.378
O 0.628 0.902 0.342
O 0.374 0.076 0.376
O 0.886 0.567 0.174
O 0.164 0.402 0.136
O 0.885 0.770 0.449
O 0.136 0.197 0.566
O 0.842 0.093 0.509
O 0.177 0.870 0.503
O 0.842 0.583 0.875
O 0.126 0.397 0.842
O 0.652 0.893 0.653
O 0.386 0.064 0.683
O 0.631 0.117 0.862
O 0.476 0.846 0.865
O 0.060 0.653 0.665
O 0.893 0.382 0.624
O 0.668 0.392 0.023
O 0.344 0.585 0.980
O 0.649 0.696 0.079
O 0.364 0.271 0.947
O 0.951 0.298 0.343
O 0.123 0.578 0.390
O 0.385 0.868 0.152
O 0.574 0.128 0.163
Be has 4 O at 1.59–1.68 Å; V has 4 O at 1.65–1.78 Å; Cu has 2 to 4 I/O at 1.87–3.04 Å (uncounted ones from 2.54); V–Cu contacts of 2.64–2.67 Å; I–I contacts of 2.67 Å.
Volume 15.72 Å³/atom. Energy +9.5 meV/atom.
By those neighbours, no two Be share an anion; no two V share an anion; no two Cu share an anion. All the bonds between cations and anions together form isolated groups and a three-dimensional network.

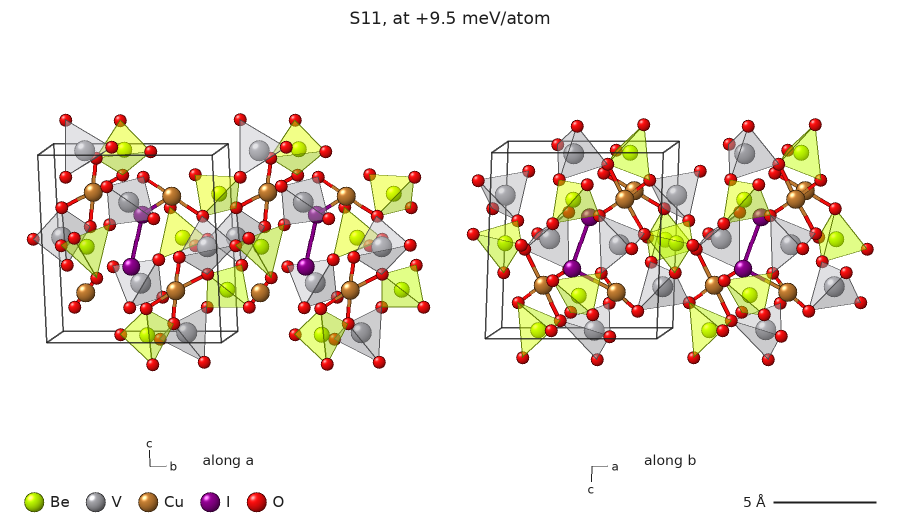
S11, at +9.5 meV/atom, seen along a (left) and along b (right), with its conventional cell outlined. Polyhedra are drawn round Be and V.

S12, with 42 atoms in the cell that was calculated:
P1; a 8.423, b 8.670, c 9.141, α 88.5, β 87.8, γ 89.8
Be 0.245 0.075 0.485
Be 0.734 0.959 0.534
Be 0.020 0.503 0.755
Be 0.539 0.250 0.017
Be 0.433 0.781 0.008
Be 0.955 0.514 0.272
V 0.741 0.574 0.991
V 0.233 0.458 0.037
V 0.531 0.009 0.254
V 0.044 0.756 0.516
V 0.933 0.274 0.507
V 0.451 0.025 0.764
Cu 0.731 0.761 0.755
Cu 0.237 0.758 0.770
Cu 0.247 0.269 0.268
Cu 0.759 0.761 0.269
I 0.526 0.458 0.642
I 0.441 0.576 0.384
O 0.863 0.391 0.374
O 0.015 0.661 0.363
O 0.617 0.138 0.139
O 0.452 0.869 0.157
O 0.667 0.925 0.374
O 0.161 0.908 0.482
O 0.125 0.212 0.441
O 0.813 0.122 0.539
O 0.522 0.166 0.864
O 0.356 0.886 0.881
O 0.955 0.370 0.663
O 0.115 0.636 0.656
O 0.136 0.443 0.883
O 0.870 0.598 0.838
O 0.606 0.924 0.672
O 0.328 0.094 0.640
O 0.363 0.304 0.078
O 0.612 0.726 0.946
O 0.649 0.407 0.990
O 0.329 0.627 0.038
O 0.377 0.106 0.350
O 0.856 0.818 0.583
O 0.836 0.598 0.153
O 0.105 0.432 0.191
Be has 4 O at 1.55–1.68 Å; V has 4 O at 1.65–1.79 Å; Cu has 2 or 4 O at 1.84–1.99 Å; V–Cu contacts of 2.65–2.66 Å; I–I contacts of 2.67 Å.
Volume 15.88 Å³/atom. Energy +9.5 meV/atom.
By those neighbours, no two Be share an anion; no two V share an anion; no two Cu share an anion. All the bonds between cations and anions together form isolated groups and a three-dimensional network.

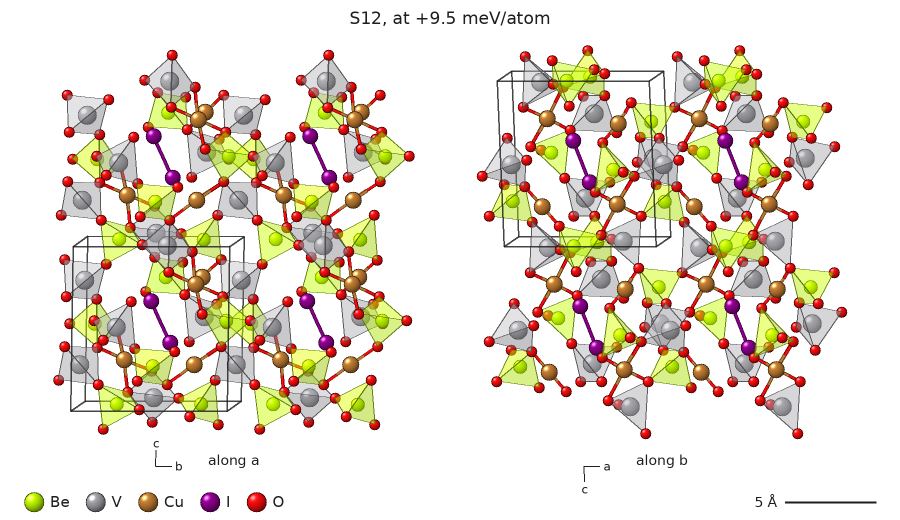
S12, at +9.5 meV/atom, seen along a (left) and along b (right), with its conventional cell outlined. Polyhedra are drawn round Be and V.

S13, with 42 atoms in the cell that was calculated:
P1; a 8.108, b 8.327, c 9.170, α 88.4, β 88.5, γ 87.2
Be 0.258 0.931 0.475
Be 0.723 0.085 0.509
Be 0.957 0.509 0.251
Be 0.562 0.758 0.998
Be 0.422 0.233 0.012
Be 0.016 0.468 0.753
V 0.759 0.414 0.998
V 0.224 0.569 0.018
V 0.458 0.025 0.748
V 0.058 0.266 0.495
V 0.923 0.739 0.495
V 0.528 0.981 0.252
Cu 0.865 0.773 0.124
Cu 0.234 0.248 0.249
Cu 0.237 0.745 0.735
Cu 0.723 0.721 0.749
I 0.972 0.934 0.893
I 0.486 0.563 0.625
O 0.906 0.607 0.652
O 0.120 0.348 0.645
O 0.564 0.865 0.842
O 0.365 0.147 0.868
O 0.800 0.900 0.536
O 0.191 0.111 0.424
O 0.117 0.796 0.477
O 0.866 0.212 0.516
O 0.641 0.857 0.128
O 0.392 0.111 0.153
O 0.860 0.662 0.332
O 0.086 0.404 0.345
O 0.059 0.629 0.129
O 0.841 0.402 0.166
O 0.655 0.087 0.346
O 0.410 0.877 0.368
O 0.376 0.695 0.025
O 0.599 0.294 0.991
O 0.699 0.618 0.967
O 0.283 0.375 0.072
O 0.306 0.936 0.645
O 0.582 0.120 0.632
O 0.904 0.376 0.866
O 0.156 0.568 0.839
Be has 4 O at 1.56–1.70 Å; V has 4 O at 1.65–1.79 Å; Cu has 4 or 5 I/O at 1.87–3.10 Å (uncounted ones from 2.43); V–Cu contacts of 2.64 Å.
Volume 14.71 Å³/atom. Energy +9.5 meV/atom.
By those neighbours, no two Be share an anion; no two V share an anion; the Cu polyhedra share corners with one another and form isolated groups and chains. All the bonds between cations and anions together form a three-dimensional network.

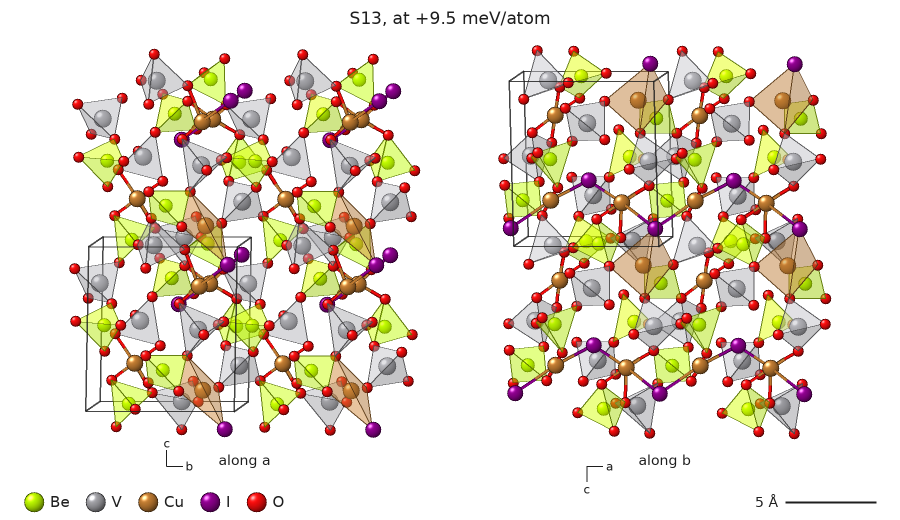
S13, at +9.5 meV/atom, seen along a (left) and along b (right), with its conventional cell outlined. Polyhedra are drawn round Be, V and Cu where four to nine neighbours enclose it.

S14, with 42 atoms in the cell that was calculated:
P1; a 8.108, b 8.309, c 9.176, α 88.4, β 88.7, γ 87.3
Be 0.259 0.931 0.476
Be 0.723 0.087 0.509
Be 0.958 0.508 0.252
Be 0.561 0.758 0.001
Be 0.421 0.232 0.014
Be 0.015 0.468 0.754
V 0.760 0.412 0.000
V 0.223 0.569 0.019
V 0.459 0.025 0.750
V 0.059 0.266 0.496
V 0.923 0.739 0.496
V 0.526 0.981 0.254
Cu 0.864 0.772 0.126
Cu 0.234 0.248 0.250
Cu 0.240 0.743 0.735
Cu 0.727 0.723 0.753
I 0.967 0.931 0.891
I 0.491 0.562 0.630
O 0.907 0.609 0.654
O 0.119 0.348 0.647
O 0.564 0.865 0.845
O 0.365 0.148 0.869
O 0.802 0.902 0.533
O 0.191 0.110 0.425
O 0.118 0.795 0.478
O 0.866 0.215 0.516
O 0.641 0.858 0.130
O 0.389 0.109 0.154
O 0.860 0.660 0.332
O 0.088 0.405 0.347
O 0.059 0.629 0.129
O 0.845 0.397 0.167
O 0.651 0.091 0.347
O 0.410 0.876 0.369
O 0.375 0.697 0.027
O 0.600 0.290 0.995
O 0.697 0.616 0.973
O 0.285 0.376 0.074
O 0.307 0.935 0.647
O 0.585 0.119 0.634
O 0.902 0.377 0.866
O 0.157 0.567 0.840
Be has 4 O at 1.56–1.70 Å; V has 4 O at 1.65–1.79 Å; Cu has 4 or 5 I/O at 1.86–3.01 Å (uncounted ones from 2.41); V–Cu contacts of 2.64 Å.
Volume 14.69 Å³/atom. Energy +9.5 meV/atom.
By those neighbours, no two Be share an anion; no two V share an anion; the Cu polyhedra share corners with one another and form isolated groups and chains. All the bonds between cations and anions together form a three-dimensional network.

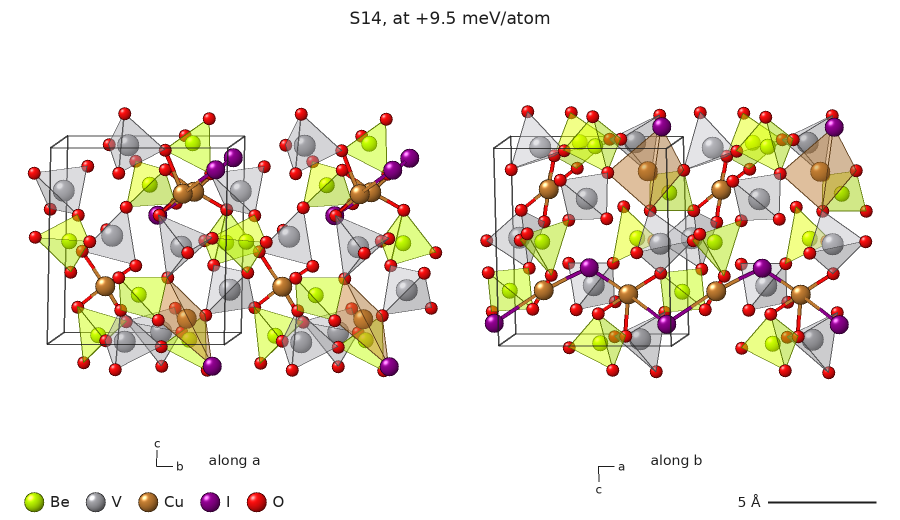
S14, at +9.5 meV/atom, seen along a (left) and along b (right), with its conventional cell outlined. Polyhedra are drawn round Be, V and Cu where four to nine neighbours enclose it.

S15, with 42 atoms in the cell that was calculated:
P1; a 8.106, b 8.456, c 8.993, α 89.3, β 88.2, γ 88.2
Be 0.254 0.941 0.471
Be 0.726 0.067 0.533
Be 0.944 0.507 0.245
Be 0.559 0.759 0.998
Be 0.419 0.241 0.003
Be 0.043 0.488 0.750
V 0.754 0.431 0.976
V 0.228 0.571 0.020
V 0.442 0.012 0.754
V 0.059 0.262 0.493
V 0.920 0.744 0.503
V 0.536 0.983 0.253
Cu 0.872 0.780 0.140
Cu 0.245 0.254 0.246
Cu 0.557 0.342 0.711
Cu 0.755 0.760 0.763
I 0.972 0.970 0.942
I 0.498 0.536 0.524
O 0.931 0.621 0.660
O 0.126 0.363 0.636
O 0.557 0.865 0.847
O 0.344 0.135 0.872
O 0.776 0.883 0.575
O 0.208 0.124 0.425
O 0.094 0.831 0.460
O 0.880 0.183 0.539
O 0.644 0.849 0.134
O 0.430 0.136 0.156
O 0.857 0.654 0.343
O 0.059 0.384 0.331
O 0.050 0.620 0.127
O 0.801 0.420 0.155
O 0.670 0.063 0.364
O 0.398 0.884 0.355
O 0.386 0.689 0.047
O 0.583 0.318 0.925
O 0.703 0.630 0.937
O 0.285 0.374 0.067
O 0.310 0.934 0.639
O 0.584 0.128 0.651
O 0.916 0.395 0.863
O 0.184 0.572 0.840
Be has 4 O at 1.58–1.66 Å; V has 4 O at 1.65–1.78 Å; Cu has 3 to 5 I/O at 1.90–3.05 Å (uncounted ones from 2.68); V–Cu contacts of 2.65–2.66 Å.
Volume 14.66 Å³/atom. Energy +9.6 meV/atom.
By those neighbours, no two Be share an anion; no two V share an anion; the Cu polyhedra share corners with one another and form isolated groups. All the bonds between cations and anions together form a three-dimensional network.

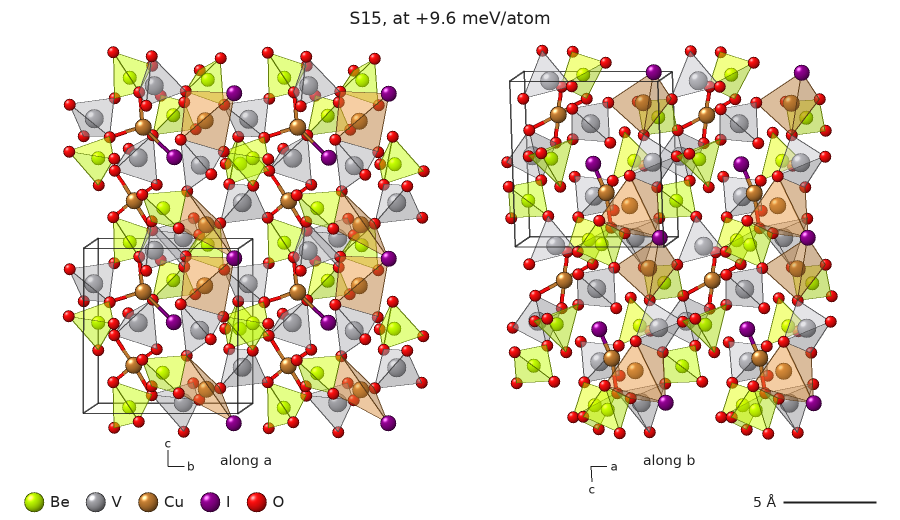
S15, at +9.6 meV/atom, seen along a (left) and along b (right), with its conventional cell outlined. Polyhedra are drawn round Be, V and Cu where four to nine neighbours enclose it.

S16, with 42 atoms in the cell that was calculated:
P1; a 8.439, b 8.648, c 9.087, α 91.8, β 93.6, γ 90.5
Be 0.726 0.044 0.483
Be 0.252 0.949 0.516
Be 0.021 0.502 0.241
Be 0.423 0.244 0.990
Be 0.544 0.761 0.009
Be 0.951 0.511 0.751
V 0.228 0.551 0.984
V 0.741 0.455 0.010
V 0.522 0.987 0.749
V 0.928 0.744 0.488
V 0.053 0.255 0.506
V 0.452 0.014 0.254
Cu 0.230 0.266 0.239
Cu 0.742 0.761 0.240
Cu 0.740 0.248 0.742
Cu 0.232 0.242 0.756
I 0.031 0.961 0.859
I 0.938 0.038 0.127
O 0.047 0.362 0.670
O 0.891 0.622 0.619
O 0.421 0.140 0.835
O 0.594 0.872 0.880
O 0.208 0.133 0.561
O 0.767 0.866 0.438
O 0.887 0.154 0.466
O 0.092 0.848 0.534
O 0.370 0.148 0.129
O 0.550 0.862 0.166
O 0.091 0.373 0.361
O 0.931 0.645 0.317
O 0.890 0.413 0.130
O 0.175 0.549 0.160
O 0.307 0.944 0.352
O 0.589 0.102 0.368
O 0.588 0.335 0.027
O 0.279 0.357 0.935
O 0.074 0.593 0.867
O 0.694 0.647 0.056
O 0.678 0.062 0.650
O 0.391 0.895 0.633
O 0.383 0.672 0.967
O 0.801 0.438 0.827
Be has 4 O at 1.57–1.69 Å; V has 4 O at 1.66–1.79 Å; Cu has 2 to 5 I/O at 1.85–3.13 Å (uncounted ones from 2.61); V–Cu contacts of 2.66–2.67 Å; I–I contacts of 2.67 Å.
Volume 15.75 Å³/atom. Energy +9.9 meV/atom.
By those neighbours, no two Be share an anion; no two V share an anion; no two Cu share an anion. All the bonds between cations and anions together form isolated groups and a three-dimensional network.

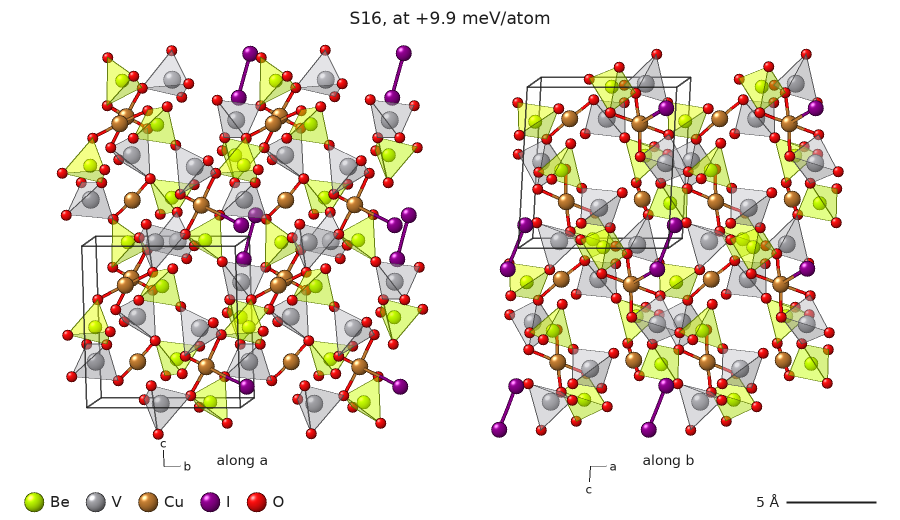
S16, at +9.9 meV/atom, seen along a (left) and along b (right), with its conventional cell outlined. Polyhedra are drawn round Be and V.

S17, with 42 atoms in the cell that was calculated:
P1; a 7.896, b 8.487, c 8.987, α 89.7, β 89.8, γ 88.7
Be 0.259 0.933 0.467
Be 0.732 0.065 0.531
Be 0.939 0.501 0.242
Be 0.571 0.764 0.995
Be 0.416 0.247 0.003
Be 0.047 0.484 0.747
V 0.750 0.437 0.959
V 0.233 0.571 0.029
V 0.441 0.015 0.747
V 0.070 0.259 0.498
V 0.923 0.737 0.495
V 0.548 0.990 0.250
Cu 0.886 0.787 0.153
Cu 0.228 0.236 0.236
Cu 0.395 0.351 0.736
Cu 0.734 0.744 0.741
I 0.019 0.015 0.024
I 0.511 0.545 0.556
O 0.099 0.821 0.441
O 0.161 0.360 0.644
O 0.573 0.112 0.634
O 0.560 0.873 0.845
O 0.941 0.615 0.649
O 0.207 0.118 0.424
O 0.782 0.879 0.569
O 0.892 0.181 0.555
O 0.656 0.858 0.131
O 0.432 0.134 0.148
O 0.845 0.644 0.340
O 0.051 0.376 0.337
O 0.057 0.621 0.139
O 0.803 0.417 0.138
O 0.691 0.074 0.357
O 0.414 0.892 0.358
O 0.400 0.686 0.051
O 0.560 0.344 0.915
O 0.718 0.642 0.930
O 0.278 0.373 0.074
O 0.297 0.929 0.641
O 0.340 0.160 0.856
O 0.909 0.390 0.844
O 0.184 0.570 0.849
Be has 4 O at 1.59–1.68 Å; V has 4 O at 1.64–1.77 Å; Cu has 4 or 5 I/O at 1.91–2.98 Å (uncounted ones from 2.61); V–Cu contacts of 2.66–2.67 Å.
Volume 14.34 Å³/atom. Energy +10.1 meV/atom.
By those neighbours, no two Be share an anion; no two V share an anion; the Cu polyhedra share corners with one another and form isolated groups. All the bonds between cations and anions together form a three-dimensional network.

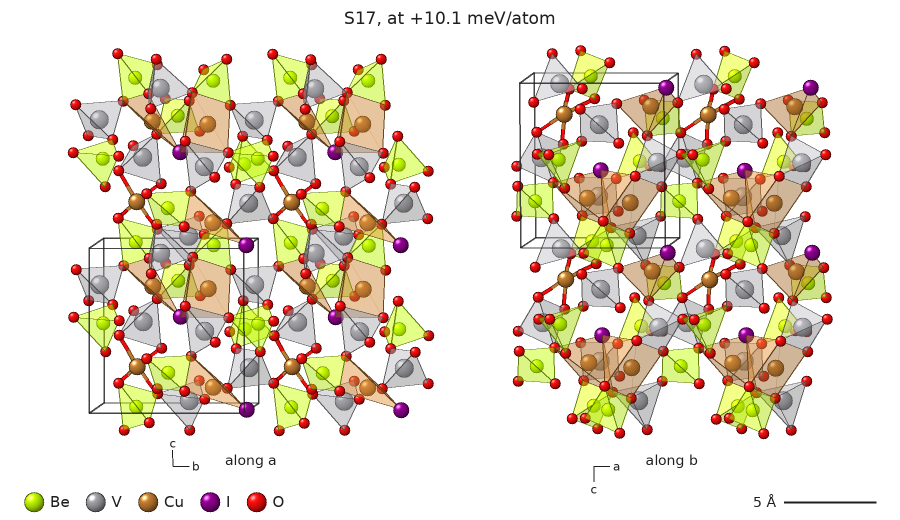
S17, at +10.1 meV/atom, seen along a (left) and along b (right), with its conventional cell outlined. Polyhedra are drawn round Be, V and Cu where four to nine neighbours enclose it.

S18, with 42 atoms in the cell that was calculated:
P1; a 8.144, b 8.342, c 9.185, α 88.9, β 88.3, γ 87.9
Be 0.259 0.928 0.475
Be 0.721 0.060 0.522
Be 0.952 0.521 0.253
Be 0.567 0.757 0.001
Be 0.421 0.235 0.018
Be 0.015 0.479 0.758
V 0.757 0.424 0.989
V 0.225 0.568 0.028
V 0.458 0.030 0.753
V 0.058 0.257 0.498
V 0.916 0.735 0.514
V 0.527 0.970 0.256
Cu 0.116 0.213 0.857
Cu 0.237 0.246 0.253
Cu 0.239 0.746 0.743
Cu 0.718 0.732 0.747
I 0.010 0.940 0.914
I 0.461 0.556 0.619
O 0.905 0.602 0.666
O 0.115 0.344 0.656
O 0.562 0.879 0.849
O 0.345 0.158 0.870
O 0.767 0.876 0.575
O 0.204 0.116 0.434
O 0.101 0.815 0.494
O 0.880 0.172 0.528
O 0.627 0.854 0.132
O 0.406 0.121 0.161
O 0.863 0.642 0.365
O 0.062 0.384 0.344
O 0.081 0.620 0.151
O 0.820 0.430 0.159
O 0.661 0.060 0.361
O 0.392 0.868 0.360
O 0.388 0.683 0.028
O 0.597 0.304 0.982
O 0.700 0.621 0.936
O 0.272 0.365 0.070
O 0.321 0.933 0.646
O 0.584 0.128 0.642
O 0.925 0.358 0.875
O 0.147 0.575 0.849
Be has 4 O at 1.56–1.71 Å; V has 4 O at 1.64–1.80 Å; Cu has 4 or 5 I/O at 1.88–2.89 Å (uncounted ones from 2.62); V–Cu contacts of 2.65 Å.
Volume 14.84 Å³/atom. Energy +10.2 meV/atom.
By those neighbours, no two Be share an anion; no two V share an anion; the Cu polyhedra share corners with one another and form isolated groups. All the bonds between cations and anions together form a three-dimensional network.

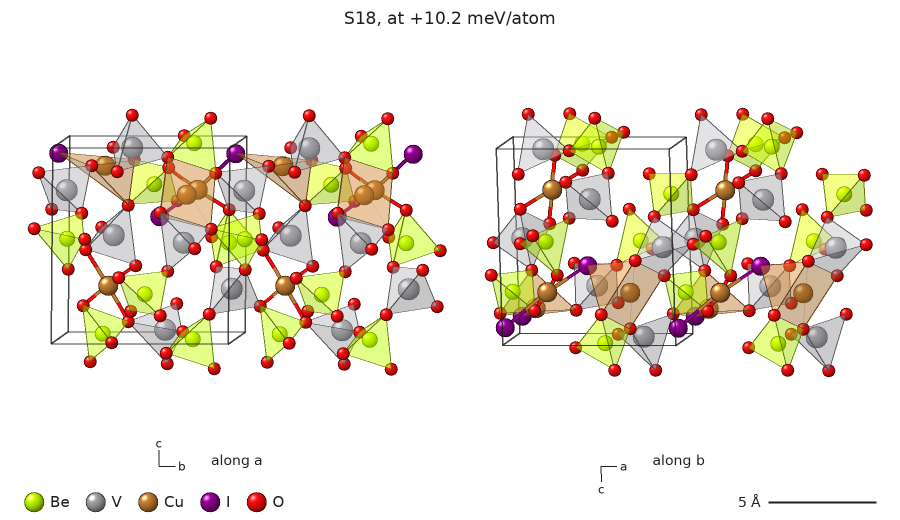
S18, at +10.2 meV/atom, seen along a (left) and along b (right), with its conventional cell outlined. Polyhedra are drawn round Be, V and Cu where four to nine neighbours enclose it.

S19, with 42 atoms in the cell that was calculated:
P1; a 8.383, b 8.699, c 9.124, α 88.3, β 88.2, γ 89.1
Be 0.042 0.748 0.503
Be 0.935 0.278 0.497
Be 0.460 0.014 0.764
Be 0.241 0.457 0.039
Be 0.749 0.564 0.981
Be 0.536 0.011 0.248
V 0.552 0.252 0.015
V 0.442 0.772 0.002
V 0.951 0.525 0.261
V 0.739 0.960 0.529
V 0.248 0.069 0.482
V 0.037 0.498 0.751
Cu 0.308 0.286 0.762
Cu 0.746 0.759 0.755
Cu 0.249 0.757 0.738
Cu 0.245 0.269 0.259
I 0.555 0.471 0.637
I 0.448 0.559 0.374
O 0.379 0.095 0.331
O 0.644 0.937 0.375
O 0.112 0.426 0.172
O 0.823 0.587 0.133
O 0.113 0.216 0.437
O 0.872 0.807 0.575
O 0.165 0.897 0.492
O 0.827 0.129 0.530
O 0.176 0.427 0.874
O 0.882 0.597 0.841
O 0.341 0.100 0.644
O 0.610 0.930 0.684
O 0.361 0.882 0.856
O 0.507 0.151 0.864
O 0.966 0.359 0.654
O 0.124 0.633 0.629
O 0.326 0.622 0.049
O 0.666 0.403 0.959
O 0.367 0.321 0.085
O 0.628 0.707 0.934
O 0.023 0.675 0.351
O 0.866 0.398 0.381
O 0.628 0.141 0.148
O 0.466 0.881 0.145
Be has 4 O at 1.56–1.69 Å; V has 4 O at 1.66–1.79 Å; Cu has 2 or 4 I/O at 1.84–2.83 Å (uncounted ones from 2.63); V–Cu contacts of 2.64–2.66 Å; I–I contacts of 2.68 Å.
Volume 15.83 Å³/atom. Energy +10.4 meV/atom.
By those neighbours, no two Be share an anion; no two V share an anion; no two Cu share an anion. All the bonds between cations and anions together form isolated groups and a three-dimensional network.

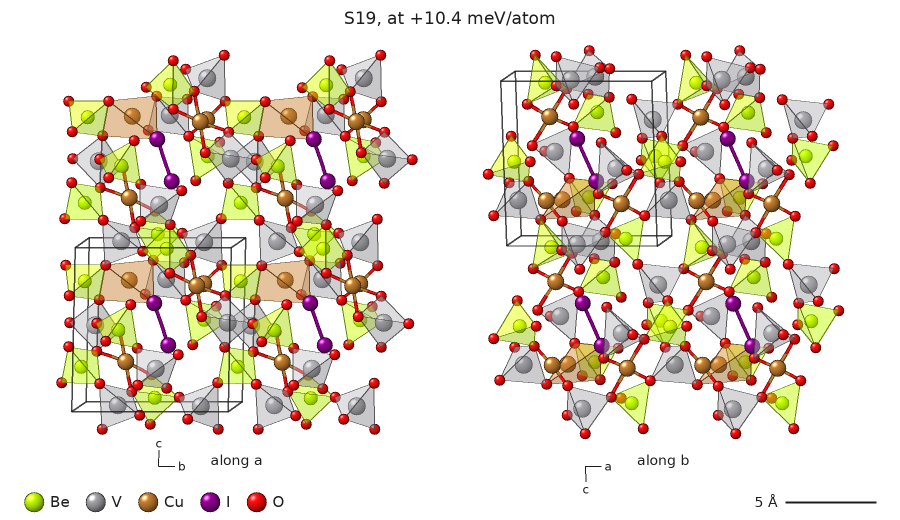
S19, at +10.4 meV/atom, seen along a (left) and along b (right), with its conventional cell outlined. Polyhedra are drawn round Be, V and Cu where four to nine neighbours enclose it.

S20, with 42 atoms in the cell that was calculated:
P1; a 8.138, b 8.341, c 9.002, α 87.5, β 87.5, γ 88.8
Be 0.269 0.939 0.481
Be 0.734 0.070 0.522
Be 0.954 0.505 0.247
Be 0.575 0.761 0.998
Be 0.434 0.240 0.001
Be 0.048 0.485 0.756
V 0.767 0.427 0.987
V 0.236 0.574 0.015
V 0.455 0.017 0.749
V 0.071 0.263 0.499
V 0.931 0.742 0.500
V 0.548 0.983 0.253
Cu 0.880 0.781 0.137
Cu 0.253 0.252 0.248
Cu 0.347 0.674 0.672
Cu 0.770 0.762 0.763
I 0.982 0.976 0.935
I 0.526 0.504 0.531
O 0.937 0.618 0.660
O 0.133 0.366 0.639
O 0.574 0.873 0.844
O 0.364 0.141 0.868
O 0.791 0.884 0.568
O 0.222 0.124 0.437
O 0.111 0.824 0.458
O 0.889 0.185 0.538
O 0.652 0.848 0.135
O 0.427 0.129 0.157
O 0.869 0.655 0.342
O 0.076 0.387 0.333
O 0.063 0.623 0.123
O 0.811 0.421 0.169
O 0.689 0.071 0.349
O 0.419 0.885 0.370
O 0.392 0.695 0.038
O 0.712 0.632 0.940
O 0.937 0.395 0.879
O 0.294 0.377 0.062
O 0.313 0.906 0.652
O 0.578 0.118 0.626
O 0.608 0.309 0.956
O 0.196 0.588 0.826
Be has 4 O at 1.57–1.69 Å; V has 4 O at 1.65–1.79 Å; Cu has 3 to 5 I/O at 1.91–3.03 Å (uncounted ones from 2.65); V–Cu contacts of 2.65–2.67 Å.
Volume 14.52 Å³/atom. Energy +11.1 meV/atom.
By those neighbours, no two Be share an anion; no two V share an anion; the Cu polyhedra share corners with one another and form isolated groups. All the bonds between cations and anions together form a three-dimensional network.

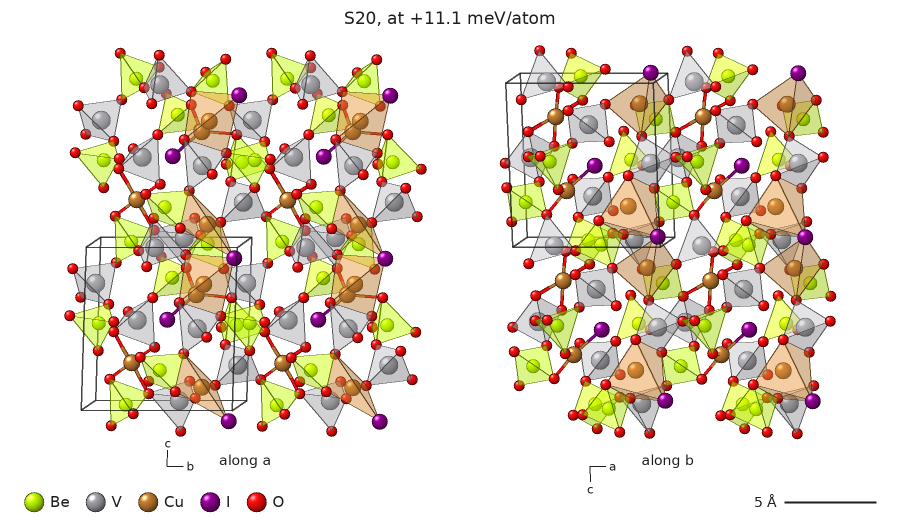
S20, at +11.1 meV/atom, seen along a (left) and along b (right), with its conventional cell outlined. Polyhedra are drawn round Be, V and Cu where four to nine neighbours enclose it.

S21, with 42 atoms in the cell that was calculated:
P1; a 8.020, b 8.496, c 9.163, α 90.3, β 92.1, γ 93.7
Be 0.252 0.075 0.528
Be 0.738 0.926 0.486
Be 0.952 0.503 0.748
Be 0.554 0.239 0.993
Be 0.431 0.770 0.988
Be 0.034 0.532 0.259
V 0.756 0.585 0.010
V 0.232 0.433 0.984
V 0.450 0.992 0.244
V 0.054 0.742 0.503
V 0.932 0.271 0.509
V 0.542 0.007 0.744
Cu 0.868 0.239 0.866
Cu 0.734 0.277 0.252
Cu 0.242 0.267 0.269
Cu 0.737 0.750 0.252
I 0.961 0.089 0.107
I 0.507 0.438 0.383
O 0.917 0.397 0.353
O 0.139 0.661 0.358
O 0.353 0.875 0.120
O 0.307 0.079 0.352
O 0.819 0.107 0.460
O 0.153 0.913 0.558
O 0.132 0.227 0.532
O 0.851 0.788 0.435
O 0.646 0.150 0.869
O 0.438 0.876 0.849
O 0.853 0.343 0.670
O 0.047 0.606 0.637
O 0.053 0.398 0.871
O 0.828 0.606 0.844
O 0.683 0.917 0.647
O 0.413 0.100 0.631
O 0.365 0.288 0.971
O 0.614 0.723 0.059
O 0.681 0.396 0.029
O 0.321 0.608 0.952
O 0.562 0.144 0.153
O 0.591 0.892 0.347
O 0.901 0.622 0.156
O 0.161 0.435 0.166
Be has 4 O at 1.54–1.71 Å; V has 4 O at 1.65–1.80 Å; Cu has 4 I/O at 1.85–2.98 Å (uncounted ones from 2.32); V–Cu contacts of 2.63 Å.
Volume 14.82 Å³/atom. Energy +11.2 meV/atom.

S22, with 42 atoms in the cell that was calculated:
P1; a 8.211, b 8.352, c 9.096, α 88.6, β 88.2, γ 87.8
Be 0.261 0.922 0.471
Be 0.726 0.053 0.520
Be 0.952 0.513 0.248
Be 0.568 0.751 0.998
Be 0.429 0.231 0.013
Be 0.023 0.472 0.754
V 0.759 0.418 0.987
V 0.229 0.563 0.019
V 0.460 0.020 0.749
V 0.059 0.249 0.495
V 0.923 0.729 0.510
V 0.533 0.966 0.252
Cu 0.117 0.208 0.861
Cu 0.228 0.230 0.239
Cu 0.273 0.713 0.712
Cu 0.725 0.725 0.745
I 0.019 0.010 0.051
I 0.489 0.530 0.598
O 0.910 0.592 0.661
O 0.120 0.330 0.657
O 0.568 0.872 0.844
O 0.349 0.148 0.867
O 0.780 0.871 0.577
O 0.201 0.106 0.430
O 0.110 0.801 0.492
O 0.882 0.168 0.528
O 0.629 0.846 0.129
O 0.416 0.120 0.158
O 0.870 0.641 0.359
O 0.063 0.376 0.339
O 0.079 0.609 0.138
O 0.814 0.426 0.161
O 0.669 0.049 0.358
O 0.396 0.865 0.357
O 0.386 0.684 0.023
O 0.604 0.296 0.972
O 0.699 0.615 0.933
O 0.283 0.364 0.063
O 0.324 0.919 0.643
O 0.584 0.118 0.637
O 0.932 0.361 0.876
O 0.159 0.573 0.834
Be has 4 O at 1.55–1.71 Å; V has 4 O at 1.64–1.80 Å; Cu has 3 to 5 I/O at 1.85–2.95 Å (uncounted ones from 2.52); V–Cu contacts of 2.64–2.68 Å.
Volume 14.83 Å³/atom. Energy +12.1 meV/atom.

S23, with 42 atoms in the cell that was calculated:
P1; a 8.146, b 8.239, c 9.155, α 89.4, β 89.9, γ 88.5
Be 0.096 0.249 0.521
Be 0.944 0.728 0.491
Be 0.490 0.023 0.255
Be 0.247 0.559 0.974
Be 0.782 0.422 0.033
Be 0.538 0.969 0.751
V 0.588 0.752 0.010
V 0.445 0.228 0.993
V 0.987 0.522 0.756
V 0.752 0.064 0.479
V 0.286 0.913 0.531
V 0.045 0.457 0.255
Cu 0.752 0.730 0.264
Cu 0.818 0.130 0.173
Cu 0.267 0.238 0.754
Cu 0.633 0.700 0.650
I 0.014 0.969 0.032
I 0.534 0.509 0.459
O 0.432 0.838 0.657
O 0.647 0.068 0.636
O 0.123 0.628 0.849
O 0.864 0.434 0.875
O 0.121 0.797 0.521
O 0.923 0.169 0.489
O 0.227 0.111 0.585
O 0.801 0.860 0.437
O 0.168 0.541 0.131
O 0.897 0.345 0.162
O 0.377 0.933 0.369
O 0.643 0.125 0.322
O 0.384 0.141 0.148
O 0.595 0.885 0.158
O 0.936 0.611 0.349
O 0.151 0.340 0.372
O 0.310 0.377 0.923
O 0.723 0.604 0.081
O 0.406 0.675 0.987
O 0.635 0.294 0.018
O 0.100 0.370 0.660
O 0.866 0.645 0.638
O 0.650 0.832 0.844
O 0.430 0.090 0.847
Be has 4 O at 1.58–1.66 Å; V has 4 O at 1.64–1.77 Å; Cu has 3 to 5 I/O at 1.90–3.12 Å (uncounted ones from 2.43); V–Cu contacts of 2.63–2.69 Å.
Volume 14.62 Å³/atom. Energy +12.3 meV/atom.

S24, with 42 atoms in the cell that was calculated:
P1; a 8.052, b 8.580, c 9.062, α 89.5, β 87.4, γ 86.7
Be 0.254 0.929 0.472
Be 0.738 0.055 0.526
Be 0.943 0.500 0.254
Be 0.561 0.757 0.001
Be 0.431 0.230 0.015
Be 0.042 0.462 0.742
V 0.752 0.425 0.978
V 0.234 0.559 0.021
V 0.445 0.012 0.757
V 0.054 0.251 0.497
V 0.926 0.726 0.499
V 0.553 0.980 0.255
Cu 0.879 0.765 0.137
Cu 0.734 0.730 0.745
Cu 0.244 0.731 0.736
Cu 0.735 0.246 0.747
I 0.988 0.927 0.916
I 0.483 0.559 0.601
O 0.923 0.595 0.649
O 0.139 0.336 0.640
O 0.352 0.128 0.883
O 0.303 0.921 0.650
O 0.791 0.872 0.575
O 0.166 0.093 0.436
O 0.114 0.792 0.470
O 0.862 0.183 0.574
O 0.651 0.835 0.131
O 0.466 0.121 0.150
O 0.851 0.659 0.337
O 0.024 0.383 0.361
O 0.058 0.603 0.138
O 0.807 0.420 0.152
O 0.701 0.052 0.358
O 0.411 0.896 0.366
O 0.379 0.692 0.028
O 0.604 0.296 0.933
O 0.696 0.618 0.934
O 0.310 0.381 0.057
O 0.561 0.866 0.847
O 0.584 0.114 0.650
O 0.904 0.369 0.845
O 0.161 0.560 0.839
Be has 4 O at 1.53–1.69 Å; V has 4 O at 1.65–1.80 Å; Cu has 4 or 6 I/O at 1.87–3.19 Å (uncounted ones from 2.71); V–Cu contacts of 2.63–2.65 Å.
Volume 14.86 Å³/atom. Energy +12.4 meV/atom.

S25, with 42 atoms in the cell that was calculated:
P1; a 7.988, b 8.771, c 8.957, α 88.9, β 88.3, γ 88.3
Be 0.253 0.943 0.464
Be 0.744 0.044 0.534
Be 0.931 0.494 0.255
Be 0.554 0.761 0.011
Be 0.428 0.234 0.010
Be 0.057 0.466 0.736
V 0.743 0.440 0.965
V 0.235 0.551 0.031
V 0.432 0.017 0.761
V 0.058 0.250 0.499
V 0.932 0.731 0.490
V 0.563 0.986 0.253
Cu 0.879 0.756 0.140
Cu 0.724 0.746 0.748
Cu 0.245 0.733 0.736
Cu 0.739 0.246 0.744
I 0.975 0.905 0.902
I 0.499 0.584 0.602
O 0.973 0.601 0.626
O 0.149 0.339 0.639
O 0.339 0.142 0.876
O 0.293 0.923 0.646
O 0.789 0.863 0.577
O 0.182 0.110 0.432
O 0.104 0.821 0.439
O 0.877 0.166 0.587
O 0.656 0.837 0.138
O 0.486 0.123 0.138
O 0.846 0.649 0.335
O 0.005 0.374 0.362
O 0.053 0.592 0.138
O 0.792 0.423 0.142
O 0.712 0.055 0.361
O 0.414 0.910 0.362
O 0.379 0.683 0.051
O 0.595 0.310 0.918
O 0.684 0.631 0.931
O 0.310 0.376 0.066
O 0.524 0.878 0.868
O 0.590 0.104 0.655
O 0.898 0.390 0.833
O 0.177 0.559 0.842
Be has 4 O at 1.53–1.70 Å; V has 4 O at 1.65–1.81 Å; Cu has 4 or 5 I/O at 1.87–2.98 Å (uncounted ones from 2.56); V–Cu contacts of 2.64 Å.
Volume 14.93 Å³/atom. Energy +12.4 meV/atom.

The lowest state's formation energy from the elements is -2.083 eV per atom. It lies at +88.6 meV/atom against the lowest mixture of the competing phases that were tried. At 0 K in this potential, Be3V3Cu2IO12 is unstable against decomposition into V2CuO6, BeO, Cu5I6 and I2. In this potential, at 100 and 200 K Be3V3Cu2IO12 is unstable, and would split into BeO, Cu5I6, I2 and V2CuO6; at 300 K it is unstable, and would split into BeO, CuI, I2 and V2CuO6; at 450 and 600 K it is unstable, and would split into BeO, CuI, V2CuO6 and I2 gas; at 750 and 900 K it is unstable, and would split into BeO, CuI, V2Cu2O7, V2O5 and I2 gas.
